# Charges and bonding: LuTa3SeBr22, polymorph S2

The nominal charges in LuTa3SeBr22 are Lu +3, Ta +5, Se +4 and Br -1.

It is one ordered structure, in space group P1.

Bader's analysis divides space at the surfaces across which the electron density has no gradient, so that each nucleus has a basin. The basins were found in the density of all electrons, rebuilt from the projector-augmented waves, with the weights of Yu and Trinkle in critic2. The smooth valence density was then added up in them, since a grid can't resolve the cusps at the nuclei.

The cell has 27 atoms, and these vectors in Å, which fix the axes x, y and z and all fractional coordinates: a₁ = (6.5928, 0.0079, -0.0012); a₂ = (3.2228, 6.4379, 0.0031); a₃ = (0.1009, -0.0057, 19.9078). The density is that of r²SCAN+rVV10 in VASP at 600 eV, on a 4×4×2 mesh of k-points, and is tabulated on a grid of 120×128×360 points.

```
       N       E                     dE             d eps       ncg     rms          rms(c)
DAV:   1    -0.519354367093E+03   -0.51935E+03   -0.91715E+00  7740   0.171E+01    0.611E+01
DAV:   2    -0.518979637430E+03    0.37473E+00   -0.13724E+00  7512   0.920E+00    0.513E+01
DAV:   3    -0.519825464028E+03   -0.84583E+00   -0.17894E+00  6692   0.607E+00    0.139E+01
DAV:   4    -0.518912973679E+03    0.91249E+00   -0.10496E+00  6100   0.441E+00    0.266E+00
DAV:   5    -0.518908737200E+03    0.42365E-02   -0.23847E-01  5920   0.144E+00    0.917E-01
DAV:   6    -0.518909309705E+03   -0.57251E-03   -0.32765E-02  6276   0.465E-01    0.456E-01
DAV:   7    -0.518909505400E+03   -0.19569E-03   -0.68457E-03  7392   0.249E-01    0.401E-01
DAV:   8    -0.518909127848E+03    0.37755E-03   -0.83106E-04  6752   0.115E-01    0.833E-02
DAV:   9    -0.518909163044E+03   -0.35195E-04   -0.32957E-04  6432   0.396E-02    0.635E-02
DAV:  10    -0.518909169196E+03   -0.61520E-05   -0.24042E-05  5224   0.182E-02
   1 F= -.51890917E+03 E0= -.51890917E+03  d E =-.988390E-14
```

This is critic2's table, with the atoms in order of atomic number. Volumes are in bohr³, each of 0.14818 Å³. The last column has the valence electrons in each basin, and the columns cp, ncp and mult, which label the sites, aren't used. Nor are Pop and Lap, the sums of the whole density and its Laplacian, which the cusps spoil.

```
* Integrated atomic properties
# Integrable properties 1 to 4
# Id   cp   ncp   Name  Z   mult     Volume            Pop             Lap          electrons
  1    1    1      Se   34  --   1.08725530E+02  3.47781633E+01  1.33559980E+00  5.13126389E+00
  2    2    2      Br   35  --   2.39429906E+02  3.53167346E+01  5.62214428E-01  7.40420683E+00
  3    3    3      Br   35  --   2.37978770E+02  3.49376507E+01 -1.48707118E-01  7.52650973E+00
  4    4    4      Br   35  --   2.40424519E+02  3.42508609E+01  1.48025862E+00  7.45491813E+00
  5    5    5      Br   35  --   2.22765686E+02  3.59137270E+01  7.16081173E+00  7.53336251E+00
  6    6    6      Br   35  --   2.40549506E+02  3.46286848E+01 -2.75116706E-01  7.44122676E+00
  7    7    7      Br   35  --   2.35371060E+02  3.45176291E+01  3.25976306E-02  7.60328698E+00
  8    8    8      Br   35  --   2.38480004E+02  3.39378740E+01 -4.06118624E-03  7.18724107E+00
  9    9    9      Br   35  --   2.32184762E+02  3.48377384E+01 -1.36439791E+00  7.39700225E+00
  10   10   10     Br   35  --   2.44930544E+02  3.60876854E+01 -6.07881630E-01  7.40394556E+00
  11   11   11     Br   35  --   2.44804266E+02  3.41646863E+01 -3.65451982E+00  7.44540689E+00
  12   12   12     Br   35  --   2.39029238E+02  3.97624927E+01 -5.23056441E+00  7.43713346E+00
  13   13   13     Br   35  --   2.39215541E+02  3.41859415E+01 -4.32212035E-01  7.52385283E+00
  14   14   14     Br   35  --   2.42050018E+02  3.45357348E+01 -2.17228473E-01  7.40235199E+00
  15   15   15     Br   35  --   2.46655613E+02  3.48080376E+01  2.11738835E+00  7.45764283E+00
  16   16   16     Br   35  --   2.35185556E+02  3.64618612E+01 -1.58295462E+00  7.18184443E+00
  17   17   17     Br   35  --   2.41873850E+02  3.42833190E+01 -4.27771896E-01  7.40731219E+00
  18   18   18     Br   35  --   2.44079560E+02  3.53199137E+01 -5.25245661E+00  7.40343399E+00
  19   19   19     Br   35  --   2.37491516E+02  3.45119693E+01  6.49687382E-01  7.60343332E+00
  20   20   20     Br   35  --   2.40808122E+02  3.44942829E+01  1.37027323E+00  7.46219816E+00
  21   21   21     Br   35  --   2.22643524E+02  3.46094591E+01 -1.04726920E+00  7.53294457E+00
  22   22   22     Br   35  --   2.31809988E+02  3.43345429E+01  1.33248558E+00  7.40794618E+00
  23   23   23     Br   35  --   2.43153130E+02  3.63602333E+01  3.30386348E+00  7.40338191E+00
  24   24   24     Lu   71  --   9.55507561E+01  6.59568183E+01  5.97349448E-01  2.29754234E+01
  25   25   25     Ta   73  --   8.44860008E+01  6.87102194E+01 -1.02044476E+00  1.07590047E+01
  26   26   26     Ta   73  --   8.43967364E+01  6.98243228E+01  3.06885088E+00  1.07583846E+01
  27   27   27     Ta   73  --   8.46217655E+01  7.00471045E+01 -1.74579418E+00  1.07553407E+01
------------------------------------------------------------------------------------------------
  Sum                            5.69869547E+03  1.08157769E+03 -2.02602379E-11  2.24000000E+02
```

critic2 took 16.7 s, reading the grids included, with 16 threads (Intel(R) Xeon(R) Processor).

The basins hold 224.000 of the cell's 224 valence electrons, and fill 844.46 of its 844.46 Å³. An atom's charge is the valence count that the calculation gives it, less the electrons N in its basin. Its radius is that of a sphere of the basin's volume.

| Site | Atoms | Fractional position | Valence | N | Charge (e) | Volume (Å³) | Radius (Å) |
| --- | --- | --- | --- | --- | --- | --- | --- |
| Lu | 1 | 0.983 0.628 0.187 | 25 | 22.975 | +2.025 | 14.16 | 1.50 |
| Ta1 | 1 | 0.261 0.065 0.630 | 13 | 10.759 | +2.241 | 12.52 | 1.44 |
| Ta2 | 1 | 0.175 0.266 0.829 | 13 | 10.758 | +2.242 | 12.51 | 1.44 |
| Ta3 | 1 | 0.890 0.815 0.381 | 13 | 10.755 | +2.245 | 12.54 | 1.44 |
| Se | 1 | 0.536 0.523 0.078 | 6 | 5.131 | +0.869 | 16.11 | 1.57 |
| Br1 | 1 | 0.414 0.119 0.926 | 7 | 7.404 | -0.404 | 35.48 | 2.04 |
| Br2 | 1 | 0.207 0.851 0.154 | 7 | 7.527 | -0.527 | 35.26 | 2.03 |
| Br3 | 1 | 0.452 0.292 0.618 | 7 | 7.455 | -0.455 | 35.63 | 2.04 |
| Br4 | 1 | 0.475 0.956 0.750 | 7 | 7.533 | -0.533 | 33.01 | 1.99 |
| Br5 | 1 | 0.054 0.868 0.664 | 7 | 7.441 | -0.441 | 35.65 | 2.04 |
| Br6 | 1 | 0.665 0.940 0.262 | 7 | 7.603 | -0.603 | 34.88 | 2.03 |
| Br7 | 1 | 0.311 0.669 0.979 | 7 | 7.187 | -0.187 | 35.34 | 2.04 |
| Br8 | 1 | 0.322 0.308 0.114 | 7 | 7.397 | -0.397 | 34.41 | 2.02 |
| Br9 | 1 | 0.572 0.766 0.580 | 7 | 7.404 | -0.404 | 36.30 | 2.05 |
| Br10 | 1 | 0.096 0.012 0.345 | 7 | 7.445 | -0.445 | 36.28 | 2.05 |
| Br11 | 1 | 0.383 0.461 0.794 | 7 | 7.437 | -0.437 | 35.42 | 2.04 |
| Br12 | 1 | 0.771 0.388 0.201 | 7 | 7.524 | -0.524 | 35.45 | 2.04 |
| Br13 | 1 | 0.021 0.217 0.534 | 7 | 7.402 | -0.402 | 35.87 | 2.05 |
| Br14 | 1 | 0.699 0.588 0.391 | 7 | 7.458 | -0.458 | 36.55 | 2.06 |
| Br15 | 1 | 0.831 0.234 0.022 | 7 | 7.182 | -0.182 | 34.85 | 2.03 |
| Br16 | 1 | 0.127 0.667 0.479 | 7 | 7.407 | -0.407 | 35.84 | 2.05 |
| Br17 | 1 | 0.864 0.566 0.878 | 7 | 7.403 | -0.403 | 36.17 | 2.05 |
| Br18 | 1 | 0.205 0.497 0.306 | 7 | 7.603 | -0.603 | 35.19 | 2.03 |
| Br19 | 1 | 0.988 0.036 0.844 | 7 | 7.462 | -0.462 | 35.68 | 2.04 |
| Br20 | 1 | 0.959 0.373 0.709 | 7 | 7.533 | -0.533 | 32.99 | 1.99 |
| Br21 | 1 | 0.742 0.762 0.067 | 7 | 7.408 | -0.408 | 34.35 | 2.02 |
| Br22 | 1 | 0.584 0.110 0.434 | 7 | 7.403 | -0.403 | 36.03 | 2.05 |

For an error bar the charges were found again in r²SCAN with lighter settings: 500 eV, a 2×2×1 mesh, a grid of 96×100×288 points and no rVV10.

```
* Integrated atomic properties
# Integrable properties 1 to 4
# Id   cp   ncp   Name  Z   mult     Volume            Pop             Lap          electrons
  1    1    1      Se   34  --   1.08798536E+02  3.15612105E+01 -2.53752583E-01  5.13261274E+00
  2    2    2      Br   35  --   2.39389958E+02  3.39961196E+01  9.25077745E-01  7.40313734E+00
  3    3    3      Br   35  --   2.37879794E+02  3.44921070E+01 -6.26319382E+00  7.52504484E+00
  4    4    4      Br   35  --   2.40380005E+02  3.43557007E+01 -9.28606692E-01  7.45546513E+00
  5    5    5      Br   35  --   2.22764992E+02  3.42258741E+01  1.61329687E+00  7.53386991E+00
  6    6    6      Br   35  --   2.40490149E+02  3.46273531E+01  3.05064161E-01  7.44088788E+00
  7    7    7      Br   35  --   2.35372074E+02  3.45914228E+01  1.41532876E+00  7.60301896E+00
  8    8    8      Br   35  --   2.38519492E+02  4.32599811E+01 -4.05636826E-01  7.18739771E+00
  9    9    9      Br   35  --   2.32074482E+02  3.61294456E+01  2.00330969E+00  7.39528433E+00
  10   10   10     Br   35  --   2.44861251E+02  3.45243620E+01 -7.11821695E-02  7.40283733E+00
  11   11   11     Br   35  --   2.44701383E+02  3.40029424E+01 -1.44775379E+01  7.44516560E+00
  12   12   12     Br   35  --   2.38958375E+02  3.46003602E+01 -1.08498130E+00  7.43666836E+00
  13   13   13     Br   35  --   2.39200812E+02  3.87089389E+01  2.89697053E+00  7.52315458E+00
  14   14   14     Br   35  --   2.42045364E+02  3.48437438E+01  1.77150408E+00  7.40145331E+00
  15   15   15     Br   35  --   2.46583836E+02  3.43558903E+01 -2.05097188E+01  7.45783920E+00
  16   16   16     Br   35  --   2.35205351E+02  3.36811062E+01 -8.28714251E-01  7.18203880E+00
  17   17   17     Br   35  --   2.41828694E+02  3.57140763E+01 -1.95376565E+00  7.40553983E+00
  18   18   18     Br   35  --   2.43992476E+02  3.42249060E+01 -1.21892606E+00  7.40232533E+00
  19   19   19     Br   35  --   2.37463349E+02  3.43720448E+01  1.43078053E+00  7.60393856E+00
  20   20   20     Br   35  --   2.40769724E+02  3.42245144E+01  6.73590592E-01  7.46284317E+00
  21   21   21     Br   35  --   2.22647030E+02  3.44294457E+01  3.25092253E-01  7.53344207E+00
  22   22   22     Br   35  --   2.31750325E+02  3.40567763E+01  5.97714434E-01  7.40729793E+00
  23   23   23     Br   35  --   2.43052562E+02  7.16983871E+01  3.30099176E+01  7.40175658E+00
  24   24   24     Lu   71  --   9.57816480E+01  6.94387555E+01 -1.60094571E+00  2.29777830E+01
  25   25   25     Ta   73  --   8.47123585E+01  6.50860091E+01  4.58674168E-01  1.07610896E+01
  26   26   26     Ta   73  --   8.46251903E+01  6.61579379E+01  4.95662768E-01  1.07606167E+01
  27   27   27     Ta   73  --   8.48462549E+01  6.67460826E+01  1.67497761E+00  1.07574910E+01
------------------------------------------------------------------------------------------------
  Sum                            5.69869547E+03  1.10810549E+03  8.44657677E-12  2.24000000E+02
```

critic2 took 8.4 s, reading the grids included, with 16 threads (Intel(R) Xeon(R) Processor @ 2.80GHz).

Then they were found with those settings in the hybrid HSE06.

```
       N       E                     dE             d eps       ncg     rms          rms(c)
DAV:   1    -0.133522677429E+03   -0.13352E+03   -0.55725E+00  1456   0.310E+01    0.224E+02
DAV:   2    -0.133594011121E+03   -0.71334E-01   -0.89312E-01  1180   0.306E+00    0.187E+02
DAV:   3    -0.133578187947E+03    0.15823E-01   -0.72360E-02  1508   0.106E+00    0.161E+02
DAV:   4    -0.133575428224E+03    0.27597E-02   -0.18635E-02  1296   0.481E-01    0.128E+02
DAV:   5    -0.133574220675E+03    0.12075E-02   -0.49418E-03  1168   0.240E-01    0.102E+02
DAV:   6    -0.133574270216E+03   -0.49541E-04   -0.26860E-03   840   0.160E-01    0.812E+01
DAV:   7    -0.133574801672E+03   -0.53146E-03   -0.14569E-03   624   0.121E-01    0.658E+01
DAV:   8    -0.133575288233E+03   -0.48656E-03   -0.76494E-04   592   0.995E-02    0.534E+01
DAV:   9    -0.133575664350E+03   -0.37612E-03   -0.45608E-04   560   0.915E-02    0.426E+01
DAV:  10    -0.133575934810E+03   -0.27046E-03   -0.35280E-04   548   0.850E-02    0.333E+01
DAV:  11    -0.133576133808E+03   -0.19900E-03   -0.47256E-04   568   0.803E-02    0.274E+01
DAV:  12    -0.133576281702E+03   -0.14789E-03   -0.23039E-04   536   0.661E-02    0.220E+01
DAV:  13    -0.133576381898E+03   -0.10020E-03   -0.18373E-04   532   0.612E-02    0.176E+01
DAV:  14    -0.133576456896E+03   -0.74998E-04   -0.20354E-04   544   0.543E-02
   1 F= -.13357646E+03 E0= -.13357646E+03  d E =-.843550E-21
```

```
* Integrated atomic properties
# Integrable properties 1 to 4
# Id   cp   ncp   Name  Z   mult     Volume            Pop             Lap          electrons
  1    1    1      Se   34  --   1.08023388E+02  3.15133223E+01 -3.38566776E-01  5.08477564E+00
  2    2    2      Br   35  --   2.39491454E+02  3.40045760E+01  9.82527348E-01  7.41221099E+00
  3    3    3      Br   35  --   2.38459976E+02  3.45136087E+01 -6.52349061E+00  7.54628498E+00
  4    4    4      Br   35  --   2.40409489E+02  3.43640591E+01 -8.72852757E-01  7.46398570E+00
  5    5    5      Br   35  --   2.22490326E+02  3.42291363E+01  1.63063990E+00  7.53704323E+00
  6    6    6      Br   35  --   2.40550712E+02  3.46356771E+01  3.49177680E-01  7.44945641E+00
  7    7    7      Br   35  --   2.35308779E+02  3.45959685E+01  1.41912256E+00  7.60720464E+00
  8    8    8      Br   35  --   2.38246132E+02  4.32586240E+01 -4.45252311E-01  7.18748069E+00
  9    9    9      Br   35  --   2.32245347E+02  3.61387640E+01  2.03338403E+00  7.40468733E+00
  10   10   10     Br   35  --   2.44870720E+02  3.45316878E+01 -8.25182843E-02  7.41010464E+00
  11   11   11     Br   35  --   2.44675405E+02  3.40113897E+01 -1.43742910E+01  7.45248040E+00
  12   12   12     Br   35  --   2.39006306E+02  3.46084941E+01 -1.07644632E+00  7.44514854E+00
  13   13   13     Br   35  --   2.39747078E+02  3.87300321E+01  3.17511649E+00  7.54357509E+00
  14   14   14     Br   35  --   2.42006045E+02  3.48507936E+01  1.62076111E+00  7.40819650E+00
  15   15   15     Br   35  --   2.46603616E+02  3.43648204E+01 -2.17574900E+01  7.46590284E+00
  16   16   16     Br   35  --   2.34902761E+02  3.36795490E+01 -8.50421160E-01  7.18177958E+00
  17   17   17     Br   35  --   2.41865866E+02  3.57229887E+01 -1.93416923E+00  7.41401499E+00
  18   18   18     Br   35  --   2.44109767E+02  3.42332693E+01 -1.22622433E+00  7.41133016E+00
  19   19   19     Br   35  --   2.37363527E+02  3.43767414E+01  1.39967478E+00  7.60808354E+00
  20   20   20     Br   35  --   2.40909067E+02  3.42342523E+01  6.67176344E-01  7.47321344E+00
  21   21   21     Br   35  --   2.22369999E+02  3.44327881E+01  3.20230564E-01  7.53657510E+00
  22   22   22     Br   35  --   2.32010263E+02  3.40679895E+01  7.01318156E-01  7.41908128E+00
  23   23   23     Br   35  --   2.43085772E+02  7.17069581E+01  3.38976545E+01  7.40972545E+00
  24   24   24     Lu   71  --   9.52837295E+01  6.94168842E+01 -1.52108609E+00  2.29555663E+01
  25   25   25     Ta   73  --   8.48809877E+01  6.50509820E+01  3.82525049E-01  1.07258104E+01
  26   26   26     Ta   73  --   8.47732250E+01  6.61215690E+01  4.77993887E-01  1.07243295E+01
  27   27   27     Ta   73  --   8.50057257E+01  6.67107471E+01  1.94550658E+00  1.07219525E+01
------------------------------------------------------------------------------------------------
  Sum                            5.69869547E+03  1.10810567E+03 -2.20374829E-11  2.24000000E+02
```

The error bar is the root of the sum of the squares of the two changes in each element's mean. It covers the settings and the choice between these two functionals, and not the choice of how to divide space.

| Element | First run (e) | Lighter settings (e) | HSE06 (e) | ± |
| --- | --- | --- | --- | --- |
| Lu | +2.025 | +2.022 | +2.044 | 0.022 |
| Ta | +2.242 | +2.240 | +2.276 | 0.036 |
| Se | +0.869 | +0.867 | +0.915 | 0.048 |
| Br | -0.437 | -0.437 | -0.445 | 0.008 |

Hirshfeld's rule divides space otherwise. It shares the density at each point among the atoms in proportion to their free, neutral densities, and usually gives smaller charges. Here it was applied to the smooth valence density of the first run.

```
* Integrated atomic properties
# Integrable properties 1 to 4
# Id   cp   ncp   Name  Z   mult     Volume            Pop             Lap          electrons
  1    1    1      Se   34  --   1.40636602E+02  3.52886192E+01  8.85646778E-01  5.64896978E+00
  2    2    2      Br   35  --   2.21265290E+02  3.49736812E+01 -4.71539971E-01  7.06820115E+00
  3    3    3      Br   35  --   2.09426347E+02  3.45634627E+01 -6.48985522E-01  7.16538050E+00
  4    4    4      Br   35  --   2.20386475E+02  3.39050003E+01 -4.99281751E-01  7.11557336E+00
  5    5    5      Br   35  --   2.00406581E+02  3.54528331E+01 -7.43588145E-01  7.08102596E+00
  6    6    6      Br   35  --   2.21317046E+02  3.42853329E+01 -4.90573113E-01  7.10452009E+00
  7    7    7      Br   35  --   2.04163068E+02  3.40140083E+01 -8.26781919E-01  7.11617165E+00
  8    8    8      Br   35  --   2.27536966E+02  3.38094756E+01 -2.41182344E-01  7.05722529E+00
  9    9    9      Br   35  --   2.08931795E+02  3.45093054E+01 -5.89585938E-01  7.07823537E+00
  10   10   10     Br   35  --   2.24420335E+02  3.57330045E+01 -5.09751283E-01  7.05635081E+00
  11   11   11     Br   35  --   2.23725152E+02  3.38118864E+01 -5.14865230E-01  7.09942156E+00
  12   12   12     Br   35  --   2.20301027E+02  3.94207053E+01 -5.11974527E-01  7.10201422E+00
  13   13   13     Br   35  --   2.10063560E+02  3.38083864E+01 -6.49838583E-01  7.15971890E+00
  14   14   14     Br   35  --   2.22007552E+02  3.41828465E+01 -4.97411619E-01  7.05654171E+00
  15   15   15     Br   35  --   2.25094121E+02  3.44553566E+01 -5.17862394E-01  7.11161363E+00
  16   16   16     Br   35  --   2.25711885E+02  3.63326614E+01 -2.47102980E-01  7.05096561E+00
  17   17   17     Br   35  --   2.21859912E+02  3.39316676E+01 -4.94732110E-01  7.06270949E+00
  18   18   18     Br   35  --   2.25060241E+02  3.49720560E+01 -4.84333077E-01  7.06261491E+00
  19   19   19     Br   35  --   2.05937662E+02  3.40108543E+01 -8.22601264E-01  7.11885530E+00
  20   20   20     Br   35  --   2.20257055E+02  3.41484454E+01 -5.04026200E-01  7.12274212E+00
  21   21   21     Br   35  --   2.00225570E+02  3.41473466E+01 -7.39668254E-01  7.07942121E+00
  22   22   22     Br   35  --   2.08867485E+02  3.40070781E+01 -5.82747229E-01  7.09003880E+00
  23   23   23     Br   35  --   2.23091989E+02  3.60073997E+01 -5.09135842E-01  7.05764022E+00
  24   24   24     Lu   71  --   2.26628505E+02  6.76579649E+01  3.01071518E+00  2.46008248E+01
  25   25   25     Ta   73  --   1.86962145E+02  7.05669345E+01  2.74027122E+00  1.25798829E+01
  26   26   26     Ta   73  --   1.86882902E+02  7.16829186E+01  2.76193133E+00  1.25810895E+01
  27   27   27     Ta   73  --   1.87528198E+02  7.18984558E+01  2.69900479E+00  1.25722511E+01
------------------------------------------------------------------------------------------------
  Sum                            5.69869547E+03  1.08157769E+03  1.03364073E-09  2.24000000E+02
```

critic2 took 30.7 s, reading the grids included, with 16 threads (Intel(R) Xeon(R) Processor).

| Element | Valence | Mean N | Hirshfeld charge (e) | Bader charge (e) |
| --- | --- | --- | --- | --- |
| Lu | 25 | 24.601 | +0.399 | +2.025 |
| Ta | 13 | 12.578 | +0.422 | +2.242 |
| Se | 6 | 5.649 | +0.351 | +0.869 |
| Br | 7 | 7.092 | -0.092 | -0.437 |

The nominal charges are oxidation states that were assumed with the composition, and not calculated, so they need not be this structure's. Against them the mean Bader charges are Lu +2.02 for +3 (67%), Ta +2.24 for +5 (45%), Se +0.87 for +4 (22%) and Br -0.44 for -1 (44%).

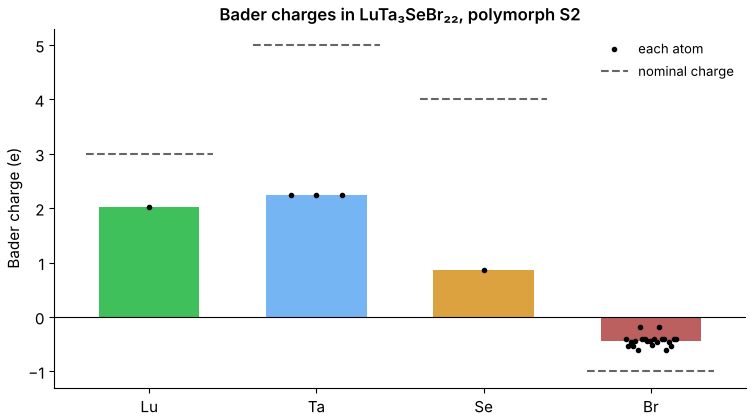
The Bader charge of each atom (dots) and each element's mean (bars), with the assumed nominal charges (dashed).

Neighbours are pairs with no third atom in the sphere that they span, and within 1.2 times either atom's nearest distance, with each distance scaled by the two covalent radii. A contact with under a fifth of the density of the densest one between the same elements is left out, as is one whose line dips twice. Along each pair's straight line the density of all electrons was interpolated, and its least value found. That lies close to the bond critical point of an unbent bond. It is low where closed shells touch, and higher where electrons are shared. Its place divides the distance into two radii.

| Pair | Distance (Å) | In the cell | Least density (e/Å³) | First radius (Å) | Second radius (Å) |
| --- | --- | --- | --- | --- | --- |
| Ta2–Br1 | 2.414 | 1 | 0.672 | 1.16 | 1.26 |
| Ta1–Br9 | 2.417 | 1 | 0.668 | 1.16 | 1.26 |
| Ta2–Br17 | 2.417 | 1 | 0.668 | 1.16 | 1.26 |
| Ta3–Br22 | 2.417 | 1 | 0.669 | 1.16 | 1.26 |
| Ta1–Br13 | 2.418 | 1 | 0.668 | 1.16 | 1.26 |
| Ta3–Br16 | 2.421 | 1 | 0.665 | 1.16 | 1.26 |
| Ta2–Br11 | 2.459 | 1 | 0.615 | 1.18 | 1.28 |
| Ta1–Br5 | 2.462 | 1 | 0.611 | 1.18 | 1.28 |
| Ta3–Br10 | 2.462 | 1 | 0.613 | 1.18 | 1.28 |
| Ta3–Br14 | 2.473 | 1 | 0.600 | 1.19 | 1.29 |
| Ta1–Br3 | 2.475 | 1 | 0.596 | 1.19 | 1.29 |
| Ta2–Br19 | 2.489 | 1 | 0.582 | 1.19 | 1.29 |
| Ta2–Br20 | 2.703 | 1 | 0.380 | 1.27 | 1.43 |
| Ta1–Br4 | 2.711 | 1 | 0.374 | 1.27 | 1.44 |
| Ta2–Br4 | 2.715 | 1 | 0.372 | 1.28 | 1.44 |
| Ta1–Br20 | 2.719 | 1 | 0.368 | 1.28 | 1.44 |
| Ta3–Br6 | 2.726 | 1 | 0.363 | 1.28 | 1.44 |
| Ta3–Br18 | 2.738 | 1 | 0.354 | 1.29 | 1.45 |
| Se–Br15 | 2.387 | 1 | 0.654 | 1.17 | 1.22 |
| Se–Br7 | 2.399 | 1 | 0.641 | 1.18 | 1.22 |
| Se–Br8 | 2.619 | 1 | 0.428 | 1.26 | 1.36 |
| Se–Br21 | 2.629 | 1 | 0.420 | 1.26 | 1.37 |
| Se–Br2 | 2.824 | 1 | 0.288 | 1.36 | 1.47 |
| Se–Br12 | 2.837 | 1 | 0.281 | 1.36 | 1.48 |
| Lu–Br12 | 2.688 | 1 | 0.351 | 1.26 | 1.42 |
| Lu–Br2 | 2.697 | 1 | 0.343 | 1.24 | 1.46 |
| Lu–Br18 | 2.719 | 1 | 0.325 | 1.28 | 1.44 |
| Lu–Br6 | 2.724 | 1 | 0.322 | 1.25 | 1.47 |
| Lu–Br8 | 2.793 | 1 | 0.280 | 1.28 | 1.51 |
| Lu–Br21 | 2.796 | 1 | 0.277 | 1.29 | 1.51 |

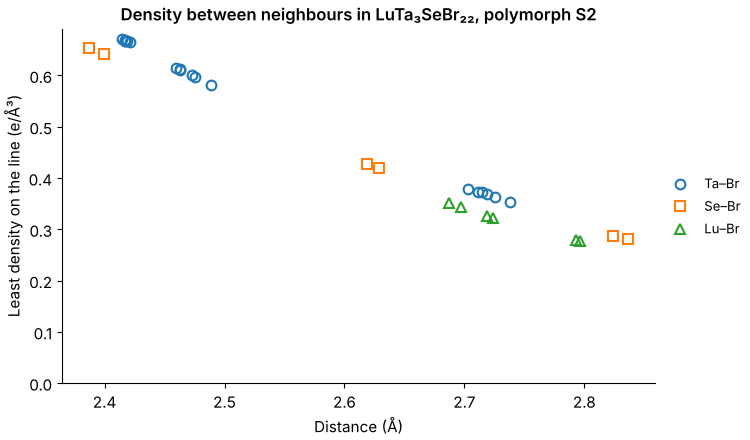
The least electron density on the straight line between each pair of neighbours, against their distance.

This is the density in e/Å³ along the densest contact of each pair of elements, against the share of the way from the first atom to the second.

| Share | Ta–Br, 2.41 Å | Se–Br, 2.39 Å | Lu–Br, 2.69 Å |
| --- | --- | --- | --- |
| 0.15 | 41.3 | 26.9 | 26.9 |
| 0.20 | 12.7 | 7.04 | 8.79 |
| 0.25 | 5.79 | 2.43 | 3.92 |
| 0.30 | 2.83 | 1.32 | 1.79 |
| 0.35 | 1.46 | 0.944 | 0.851 |
| 0.40 | 0.891 | 0.764 | 0.476 |
| 0.45 | 0.697 | 0.674 | 0.355 |
| 0.50 | 0.68 | 0.656 | 0.37 |
| 0.55 | 0.769 | 0.71 | 0.461 |
| 0.60 | 0.942 | 0.839 | 0.625 |
| 0.65 | 1.19 | 1.05 | 0.872 |
| 0.70 | 1.55 | 1.41 | 1.22 |
| 0.75 | 2.4 | 2.34 | 1.79 |
| 0.80 | 6.07 | 6.36 | 3.71 |
| 0.85 | 24.5 | 25.7 | 14.9 |

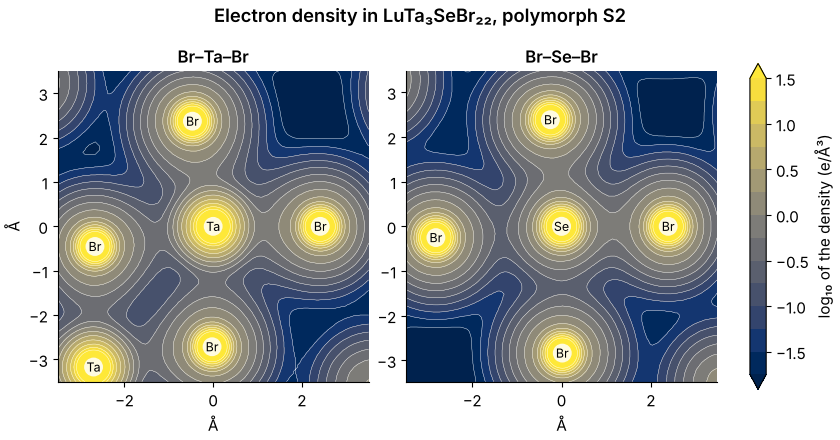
The density of all electrons in planes through Br–Ta–Br and Br–Se–Br, with contours a quarter of a decade apart. Atoms within 0.35 Å of a plane are labelled.

The electron localisation function, ELF, is near 1 where electrons pair, 0.5 in a uniform gas, and near 0 between closed shells. It was found from the smooth valence orbitals on a grid of 40×48×120 points, so it is only qualitative near a nucleus, and means nothing inside the cores. These are its values along the same lines.

| Share | Ta–Br | Se–Br | Lu–Br |
| --- | --- | --- | --- |
| 0.25 | 0.82 | 0.82 | 0.65 |
| 0.30 | 0.69 | 0.83 | 0.54 |
| 0.35 | 0.46 | 0.82 | 0.35 |
| 0.40 | 0.30 | 0.77 | 0.19 |
| 0.45 | 0.34 | 0.72 | 0.17 |
| 0.50 | 0.52 | 0.69 | 0.37 |
| 0.55 | 0.71 | 0.71 | 0.66 |
| 0.60 | 0.81 | 0.73 | 0.82 |
| 0.65 | 0.83 | 0.74 | 0.86 |
| 0.70 | 0.82 | 0.73 | 0.87 |
| 0.75 | 0.78 | 0.68 | 0.85 |

| Pair | Mean ELF where the density is least |
| --- | --- |
| Ta–Br | 0.40 |
| Se–Br | 0.54 |
| Lu–Br | 0.19 |

Its maxima above 0.6 that lie over 0.45 Å from every nucleus mark bonding pairs, lone pairs, or the closed outer shell of an anion or a cation. One this close to a heavy atom can lie inside its core. In a void with almost no density the function is unreliable. Those over 0.5 Å beyond the nearest atom's covalent radius aren't listed. This is the highest beside each site.

| Nearest site | ELF | Fractional position | Distance (Å) | Next nearest | Its distance (Å) |
| --- | --- | --- | --- | --- | --- |
| Br15 | 0.92 | 0.800 0.271 0.983 | 0.82 | Se | 2.65 |
| Br7 | 0.92 | 0.400 0.604 0.950 | 0.81 | Se | 2.68 |
| Br4 | 0.92 | 0.600 0.958 0.750 | 0.83 | Ta2 | 3.10 |
| Br20 | 0.92 | 0.850 0.354 0.717 | 0.80 | Ta2 | 2.97 |
| Br8 | 0.92 | 0.425 0.208 0.133 | 0.83 | Se | 2.89 |
| Br21 | 0.92 | 0.625 0.875 0.067 | 0.83 | Se | 2.85 |
| Se | 0.92 | 0.525 0.562 0.108 | 0.66 | Br2 | 2.37 |
| Br18 | 0.91 | 0.325 0.500 0.308 | 0.80 | Ta3 | 3.10 |
| Br6 | 0.91 | 0.550 0.917 0.267 | 0.86 | Ta3 | 3.05 |
| Br2 | 0.91 | 0.150 0.938 0.125 | 0.82 | Br15 | 3.03 |
| Br9 | 0.91 | 0.675 0.792 0.567 | 0.82 | Ta1 | 2.84 |
| Br1 | 0.91 | 0.500 0.167 0.933 | 0.80 | Ta2 | 2.84 |
| Br13 | 0.91 | 0.900 0.208 0.533 | 0.83 | Ta1 | 2.88 |
| Br12 | 0.91 | 0.650 0.438 0.225 | 0.85 | Se | 3.02 |
| Br17 | 0.91 | 0.750 0.562 0.892 | 0.81 | Ta2 | 2.93 |
| Br16 | 0.91 | 0.225 0.708 0.483 | 0.83 | Ta3 | 2.85 |
| Br22 | 0.91 | 0.475 0.083 0.442 | 0.83 | Ta3 | 2.81 |
| Br14 | 0.91 | 0.700 0.521 0.358 | 0.81 | Ta3 | 2.94 |
| Br10 | 0.91 | 0.150 0.000 0.308 | 0.81 | Ta3 | 2.97 |
| Br19 | 0.90 | 0.950 0.000 0.808 | 0.83 | Ta2 | 2.93 |
| Br5 | 0.90 | 0.950 0.917 0.692 | 0.82 | Ta1 | 2.97 |
| Br3 | 0.90 | 0.500 0.333 0.650 | 0.83 | Br11 | 3.00 |
| Br11 | 0.90 | 0.450 0.438 0.758 | 0.81 | Ta2 | 2.96 |
| Ta1 | 0.86 | 0.200 0.125 0.642 | 0.50 | Br20 | 2.23 |
| Ta2 | 0.86 | 0.125 0.292 0.808 | 0.51 | Br20 | 2.20 |
| Ta3 | 0.86 | 0.950 0.750 0.375 | 0.47 | Br18 | 2.29 |
| Lu | 0.70 | 0.925 0.667 0.167 | 0.55 | Br21 | 2.26 |

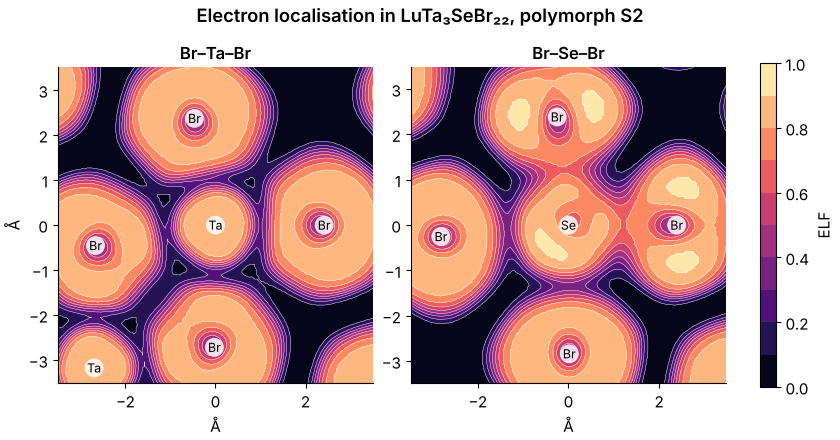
The electron localisation function of the valence electrons in planes through Br–Ta–Br and Br–Se–Br. Atoms within 0.35 Å of a plane are labelled, and values inside their cores mean nothing. Any specks or ragged edges where the density is low are numerical noise.

VASP averages an electron's electrostatic energy in the smooth density over a small sphere round each nucleus. Between atoms of one element, a lower energy tends to bind the core electrons more tightly. It isn't a core level, which also feels exchange and correlation, and the true shape of the atom's own shells inside its sphere. So calculated core levels can split by more or less. These are VASP's values in eV, with the atoms in order of atomic number.

```
 average (electrostatic) potential at core
       1 -64.6369       2 -69.2675       3 -68.6705       4 -68.7679       5 -69.2215
       6 -68.7954       7 -68.9578       8 -69.3643       9 -69.3705      10 -69.2826
      11 -68.7528      12 -68.8170      13 -68.6389      14 -69.2578      15 -68.7270
      16 -69.3548      17 -69.1870      18 -69.2957      19 -68.9482      20 -68.7696
      21 -69.2373      22 -69.3489      23 -69.2069      24 -42.1324      25-101.2453
      26-101.2536      27-101.2203
```

| Site | Energy at the core (eV) | Below the element's mean (eV) | Madelung potential of the Bader charges (V) | Of the nominal charges (V) |
| --- | --- | --- | --- | --- |
| Lu | -42.132 | 0.00 | -12.30 | -17.17 |
| Ta1 | -101.245 | +0.01 | -14.92 | -33.58 |
| Ta2 | -101.254 | +0.01 | -14.97 | -34.00 |
| Ta3 | -101.220 | -0.02 | -14.95 | -33.11 |
| Se | -64.637 | 0.00 | -6.45 | -26.47 |
| Br1 | -69.267 | +0.21 | +4.08 | +8.67 |
| Br2 | -68.671 | -0.39 | +5.24 | +11.78 |
| Br3 | -68.768 | -0.29 | +4.34 | +9.20 |
| Br4 | -69.222 | +0.17 | +6.37 | +12.92 |
| Br5 | -68.795 | -0.26 | +4.42 | +9.74 |
| Br6 | -68.958 | -0.10 | +6.93 | +12.95 |
| Br7 | -69.364 | +0.31 | +0.95 | +7.91 |
| Br8 | -69.371 | +0.31 | +4.19 | +11.77 |
| Br9 | -69.283 | +0.23 | +4.21 | +9.39 |
| Br10 | -68.753 | -0.30 | +4.56 | +10.72 |
| Br11 | -68.817 | -0.24 | +4.38 | +9.45 |
| Br12 | -68.639 | -0.42 | +5.25 | +12.08 |
| Br13 | -69.258 | +0.20 | +4.22 | +9.34 |
| Br14 | -68.727 | -0.33 | +4.45 | +9.91 |
| Br15 | -69.355 | +0.30 | +1.02 | +8.56 |
| Br16 | -69.187 | +0.13 | +4.23 | +9.44 |
| Br17 | -69.296 | +0.24 | +4.08 | +8.76 |
| Br18 | -68.948 | -0.11 | +6.80 | +12.40 |
| Br19 | -68.770 | -0.29 | +4.34 | +8.54 |
| Br20 | -69.237 | +0.18 | +6.39 | +13.04 |
| Br21 | -69.349 | +0.29 | +4.10 | +10.83 |
| Br22 | -69.207 | +0.15 | +4.18 | +9.75 |

The Madelung potentials are Ewald sums over point charges at the other nuclei. A higher one binds electrons more tightly, but it leaves out the atom's own charge and the shapes of its neighbours, so it need not follow small shifts. Their energy, E = ½ Σ qV, is -3.28 eV per atom with the Bader charges and -16.44 with the nominal ones.
